# Local structure and the atoms' vibrations: RbYbAu3, polymorph S27

The nominal charges in RbYbAu3 are Rb +1, Yb +2 and Au -1.

The phonons here are calculated in the learned interatomic potential that was used for the structure search.

Total scattering and X-ray absorption fine structure see distances between atoms, blurred by vibration. Neighbours tend to move together, so the blur is less than their separate motions would give. For two atoms joined by the unit vector d, the mean square relative displacement is σ² = d·U₁·d + d·U₂·d − 2⟨(d·u₁)(d·u₂)⟩, where U is an atom's own mean square displacement and the last term is summed over all the phonons with their phases.

## Polymorph S27

The phonons are the learned potential's, from a supercell of 2440 atoms and a mesh of 18×18×2 wave vectors. Distances are those of its static structure, with no thermal expansion.

### Near contacts

Each row is a set of contacts that symmetry makes equal, in the first shell of its two elements. Two elements are listed if their shortest distance is within 1.25 times the larger of their nearest-neighbour distances. A shell ends at the widest gap in their distances that begins within 1.35 times the shortest. σ² is in Å². The last column is the share of the two atoms' separate motion at 300 K that their moving together removes.

| Pair | Length (Å) | In the primitive cell | σ² at 20 K | σ² at 100 K | σ² at 200 K | σ² at 300 K | σ² at 450 K | σ² at 600 K | Correlation |
| --- | --- | --- | --- | --- | --- | --- | --- | --- | --- |
| Rb–Yb | 3.824 | 1 | 0.0035 | 0.0067 | 0.0124 | 0.0183 | 0.0272 | 0.0362 | 54% |
| Rb–Yb | 3.826 | 1 | 0.0034 | 0.0065 | 0.0120 | 0.0177 | 0.0264 | 0.0351 | 54% |
| Rb–Yb | 3.828 | 1 | 0.0035 | 0.0067 | 0.0123 | 0.0182 | 0.0271 | 0.0360 | 45% |
| Rb–Yb | 3.829 | 1 | 0.0034 | 0.0065 | 0.0119 | 0.0176 | 0.0262 | 0.0348 | 45% |
| Rb–Yb | 3.965 | 1 | 0.0033 | 0.0062 | 0.0113 | 0.0167 | 0.0248 | 0.0330 | 35% |
| Rb–Yb | 3.965 | 1 | 0.0033 | 0.0062 | 0.0113 | 0.0167 | 0.0248 | 0.0330 | 35% |
| Rb–Yb | 3.967 | 1 | 0.0033 | 0.0061 | 0.0113 | 0.0166 | 0.0247 | 0.0328 | 33% |
| Rb–Yb | 3.967 | 1 | 0.0033 | 0.0061 | 0.0113 | 0.0166 | 0.0247 | 0.0328 | 33% |
| Rb–Au | 3.600 | 1 | 0.0044 | 0.0105 | 0.0200 | 0.0298 | 0.0445 | 0.0592 | 43% |
| Rb–Au | 3.600 | 3 | 0.0044 | 0.0104 | 0.0199 | 0.0296 | 0.0442 | 0.0588 | 39% |
| Rb–Au | 3.600 | 1 | 0.0044 | 0.0104 | 0.0199 | 0.0295 | 0.0441 | 0.0587 | 39% |
| Rb–Au | 3.601 | 3 | 0.0044 | 0.0103 | 0.0197 | 0.0293 | 0.0437 | 0.0582 | 38% |
| Rb–Au | 3.601 | 2 | 0.0044 | 0.0105 | 0.0200 | 0.0298 | 0.0445 | 0.0592 | 42% |
| Rb–Au | 3.601 | 2 | 0.0044 | 0.0105 | 0.0200 | 0.0297 | 0.0444 | 0.0591 | 42% |
| Rb–Au | 3.601 | 2 | 0.0044 | 0.0104 | 0.0199 | 0.0296 | 0.0442 | 0.0588 | 39% |
| Rb–Au | 3.602 | 1 | 0.0044 | 0.0105 | 0.0200 | 0.0297 | 0.0444 | 0.0591 | 43% |
| Rb–Au | 3.602 | 3 | 0.0044 | 0.0104 | 0.0198 | 0.0295 | 0.0440 | 0.0586 | 42% |
| Rb–Au | 3.603 | 3 | 0.0044 | 0.0103 | 0.0197 | 0.0293 | 0.0437 | 0.0582 | 38% |
| Rb–Au | 3.603 | 1 | 0.0044 | 0.0104 | 0.0198 | 0.0295 | 0.0441 | 0.0586 | 43% |
| Rb–Au | 3.604 | 2 | 0.0044 | 0.0104 | 0.0199 | 0.0295 | 0.0441 | 0.0587 | 41% |
| Rb–Au | 3.713 | 1 | 0.0044 | 0.0104 | 0.0198 | 0.0294 | 0.0440 | 0.0586 | 27% |
| Rb–Au | 3.713 | 1 | 0.0044 | 0.0104 | 0.0198 | 0.0295 | 0.0440 | 0.0586 | 27% |
| Rb–Au | 3.714 | 3 | 0.0044 | 0.0104 | 0.0198 | 0.0295 | 0.0440 | 0.0586 | 27% |
| Rb–Au | 3.714 | 3 | 0.0044 | 0.0104 | 0.0198 | 0.0295 | 0.0440 | 0.0586 | 27% |
| Rb–Au | 3.714 | 1 | 0.0044 | 0.0105 | 0.0200 | 0.0297 | 0.0443 | 0.0590 | 28% |
| Rb–Au | 3.714 | 1 | 0.0044 | 0.0105 | 0.0200 | 0.0297 | 0.0443 | 0.0590 | 28% |
| Rb–Au | 3.714 | 2 | 0.0044 | 0.0104 | 0.0198 | 0.0295 | 0.0440 | 0.0586 | 26% |
| Rb–Au | 3.714 | 2 | 0.0044 | 0.0104 | 0.0198 | 0.0295 | 0.0440 | 0.0586 | 26% |
| Rb–Au | 3.714 | 2 | 0.0044 | 0.0105 | 0.0200 | 0.0297 | 0.0443 | 0.0590 | 28% |
| Rb–Au | 3.715 | 2 | 0.0044 | 0.0105 | 0.0200 | 0.0297 | 0.0444 | 0.0591 | 27% |
| Rb–Au | 3.715 | 3 | 0.0044 | 0.0105 | 0.0200 | 0.0297 | 0.0443 | 0.0590 | 27% |
| Rb–Au | 3.715 | 1 | 0.0044 | 0.0105 | 0.0200 | 0.0297 | 0.0443 | 0.0590 | 27% |
| Rb–Au | 3.715 | 2 | 0.0044 | 0.0105 | 0.0200 | 0.0297 | 0.0443 | 0.0590 | 27% |
| Yb–Yb | 3.362 | 1 | 0.0020 | 0.0035 | 0.0064 | 0.0094 | 0.0139 | 0.0185 | 68% |
| Yb–Yb | 3.376 | 1 | 0.0020 | 0.0035 | 0.0064 | 0.0093 | 0.0139 | 0.0185 | 58% |
| Yb–Yb | 3.376 | 1 | 0.0020 | 0.0035 | 0.0064 | 0.0094 | 0.0139 | 0.0185 | 59% |
| Yb–Yb | 3.389 | 1 | 0.0020 | 0.0035 | 0.0063 | 0.0093 | 0.0138 | 0.0184 | 54% |
| Yb–Au | 3.065 | 1 | 0.0022 | 0.0046 | 0.0087 | 0.0128 | 0.0191 | 0.0254 | 53% |
| Yb–Au | 3.065 | 1 | 0.0022 | 0.0046 | 0.0087 | 0.0128 | 0.0191 | 0.0254 | 53% |
| Yb–Au | 3.066 | 2 | 0.0022 | 0.0047 | 0.0087 | 0.0128 | 0.0191 | 0.0254 | 52% |
| Yb–Au | 3.066 | 2 | 0.0022 | 0.0047 | 0.0087 | 0.0128 | 0.0191 | 0.0254 | 52% |
| Yb–Au | 3.066 | 3 | 0.0022 | 0.0047 | 0.0087 | 0.0128 | 0.0191 | 0.0254 | 52% |
| Yb–Au | 3.066 | 3 | 0.0022 | 0.0047 | 0.0087 | 0.0128 | 0.0191 | 0.0254 | 52% |
| Yb–Au | 3.067 | 3 | 0.0022 | 0.0046 | 0.0086 | 0.0128 | 0.0191 | 0.0254 | 51% |
| Yb–Au | 3.067 | 3 | 0.0022 | 0.0046 | 0.0086 | 0.0128 | 0.0191 | 0.0254 | 51% |
| Yb–Au | 3.067 | 3 | 0.0022 | 0.0046 | 0.0086 | 0.0128 | 0.0191 | 0.0254 | 51% |
| Yb–Au | 3.067 | 3 | 0.0022 | 0.0046 | 0.0087 | 0.0128 | 0.0191 | 0.0254 | 51% |
| Yb–Au | 3.078 | 3 | 0.0022 | 0.0047 | 0.0088 | 0.0131 | 0.0195 | 0.0259 | 56% |
| Yb–Au | 3.079 | 3 | 0.0022 | 0.0047 | 0.0089 | 0.0131 | 0.0196 | 0.0260 | 56% |
| Yb–Au | 3.079 | 3 | 0.0022 | 0.0048 | 0.0089 | 0.0131 | 0.0196 | 0.0260 | 56% |
| Yb–Au | 3.079 | 3 | 0.0022 | 0.0047 | 0.0089 | 0.0131 | 0.0195 | 0.0260 | 56% |
| Yb–Au | 3.080 | 3 | 0.0022 | 0.0047 | 0.0088 | 0.0131 | 0.0195 | 0.0259 | 53% |
| Yb–Au | 3.081 | 3 | 0.0022 | 0.0047 | 0.0089 | 0.0131 | 0.0195 | 0.0260 | 53% |
| Yb–Au | 3.081 | 3 | 0.0022 | 0.0047 | 0.0089 | 0.0131 | 0.0195 | 0.0260 | 53% |
| Yb–Au | 3.081 | 3 | 0.0022 | 0.0047 | 0.0089 | 0.0131 | 0.0196 | 0.0260 | 53% |
| Yb–Au | 3.186 | 1 | 0.0025 | 0.0056 | 0.0105 | 0.0156 | 0.0233 | 0.0310 | 40% |
| Yb–Au | 3.186 | 3 | 0.0025 | 0.0056 | 0.0106 | 0.0157 | 0.0234 | 0.0311 | 39% |
| Yb–Au | 3.186 | 1 | 0.0025 | 0.0056 | 0.0106 | 0.0157 | 0.0234 | 0.0311 | 40% |
| Yb–Au | 3.187 | 3 | 0.0025 | 0.0056 | 0.0105 | 0.0156 | 0.0233 | 0.0310 | 39% |
| Yb–Au | 3.187 | 2 | 0.0025 | 0.0056 | 0.0105 | 0.0156 | 0.0233 | 0.0310 | 39% |
| Yb–Au | 3.187 | 2 | 0.0025 | 0.0056 | 0.0106 | 0.0157 | 0.0234 | 0.0311 | 39% |
| Yb–Au | 3.191 | 3 | 0.0025 | 0.0057 | 0.0107 | 0.0158 | 0.0236 | 0.0315 | 43% |
| Yb–Au | 3.191 | 3 | 0.0025 | 0.0057 | 0.0107 | 0.0158 | 0.0236 | 0.0315 | 43% |
| Yb–Au | 3.192 | 3 | 0.0025 | 0.0056 | 0.0107 | 0.0158 | 0.0236 | 0.0314 | 43% |
| Yb–Au | 3.192 | 3 | 0.0025 | 0.0056 | 0.0107 | 0.0158 | 0.0236 | 0.0314 | 43% |
| Yb–Au | 3.198 | 2 | 0.0025 | 0.0057 | 0.0107 | 0.0158 | 0.0236 | 0.0314 | 35% |
| Yb–Au | 3.198 | 2 | 0.0025 | 0.0057 | 0.0107 | 0.0158 | 0.0236 | 0.0314 | 36% |
| Yb–Au | 3.198 | 3 | 0.0025 | 0.0057 | 0.0107 | 0.0158 | 0.0236 | 0.0314 | 35% |
| Yb–Au | 3.198 | 2 | 0.0025 | 0.0057 | 0.0107 | 0.0158 | 0.0236 | 0.0314 | 36% |
| Yb–Au | 3.199 | 1 | 0.0025 | 0.0057 | 0.0107 | 0.0158 | 0.0236 | 0.0315 | 35% |
| Yb–Au | 3.199 | 1 | 0.0025 | 0.0057 | 0.0107 | 0.0158 | 0.0236 | 0.0315 | 35% |
| Yb–Au | 3.199 | 1 | 0.0025 | 0.0057 | 0.0107 | 0.0158 | 0.0236 | 0.0315 | 35% |
| Yb–Au | 3.203 | 1 | 0.0025 | 0.0057 | 0.0108 | 0.0160 | 0.0239 | 0.0318 | 38% |
| Yb–Au | 3.204 | 3 | 0.0025 | 0.0057 | 0.0108 | 0.0160 | 0.0239 | 0.0318 | 37% |
| Yb–Au | 3.204 | 2 | 0.0025 | 0.0057 | 0.0108 | 0.0160 | 0.0239 | 0.0318 | 37% |
| Yb–Au | 3.204 | 3 | 0.0025 | 0.0057 | 0.0108 | 0.0160 | 0.0239 | 0.0318 | 37% |
| Yb–Au | 3.204 | 3 | 0.0025 | 0.0057 | 0.0108 | 0.0160 | 0.0239 | 0.0318 | 37% |
| Au–Au | 2.713 | 3 | 0.0014 | 0.0020 | 0.0035 | 0.0051 | 0.0075 | 0.0100 | 77% |
| Au–Au | 2.713 | 3 | 0.0014 | 0.0022 | 0.0038 | 0.0056 | 0.0082 | 0.0109 | 73% |
| Au–Au | 2.713 | 3 | 0.0014 | 0.0022 | 0.0037 | 0.0055 | 0.0081 | 0.0107 | 75% |
| Au–Au | 2.713 | 3 | 0.0014 | 0.0020 | 0.0035 | 0.0051 | 0.0075 | 0.0099 | 77% |
| Au–Au | 2.713 | 3 | 0.0014 | 0.0022 | 0.0038 | 0.0055 | 0.0081 | 0.0107 | 75% |
| Au–Au | 2.713 | 3 | 0.0014 | 0.0022 | 0.0038 | 0.0055 | 0.0081 | 0.0107 | 75% |
| Au–Au | 2.713 | 3 | 0.0014 | 0.0020 | 0.0035 | 0.0051 | 0.0075 | 0.0100 | 77% |
| Au–Au | 2.713 | 3 | 0.0014 | 0.0022 | 0.0037 | 0.0055 | 0.0081 | 0.0107 | 75% |
| Au–Au | 2.713 | 3 | 0.0014 | 0.0022 | 0.0038 | 0.0056 | 0.0082 | 0.0109 | 73% |
| Au–Au | 2.713 | 3 | 0.0014 | 0.0020 | 0.0035 | 0.0051 | 0.0075 | 0.0100 | 76% |
| Au–Au | 2.713 | 3 | 0.0014 | 0.0022 | 0.0038 | 0.0056 | 0.0082 | 0.0109 | 73% |
| Au–Au | 2.713 | 3 | 0.0014 | 0.0022 | 0.0038 | 0.0056 | 0.0082 | 0.0109 | 73% |
| Au–Au | 3.125 | 1 | 0.0044 | 0.0139 | 0.0272 | 0.0406 | 0.0608 | 0.0810 | 12% |
| Au–Au | 3.125 | 1 | 0.0044 | 0.0139 | 0.0272 | 0.0406 | 0.0608 | 0.0811 | 12% |
| Au–Au | 3.125 | 1 | 0.0044 | 0.0139 | 0.0272 | 0.0406 | 0.0608 | 0.0810 | 12% |
| Au–Au | 3.125 | 1 | 0.0044 | 0.0139 | 0.0272 | 0.0406 | 0.0608 | 0.0810 | 12% |
| Au–Au | 3.130 | 1 | 0.0044 | 0.0139 | 0.0272 | 0.0406 | 0.0609 | 0.0811 | 18% |
| Au–Au | 3.132 | 1 | 0.0045 | 0.0144 | 0.0282 | 0.0421 | 0.0630 | 0.0840 | 14% |
| Au–Au | 3.132 | 1 | 0.0045 | 0.0144 | 0.0282 | 0.0422 | 0.0631 | 0.0841 | 14% |
| Au–Au | 3.132 | 1 | 0.0044 | 0.0140 | 0.0273 | 0.0408 | 0.0611 | 0.0814 | 19% |
| Au–Au | 3.133 | 1 | 0.0044 | 0.0140 | 0.0274 | 0.0410 | 0.0614 | 0.0818 | 18% |
| Au–Au | 3.133 | 1 | 0.0045 | 0.0144 | 0.0282 | 0.0421 | 0.0631 | 0.0841 | 14% |
| Au–Au | 3.133 | 1 | 0.0044 | 0.0140 | 0.0274 | 0.0409 | 0.0613 | 0.0816 | 18% |
| Au–Au | 3.133 | 1 | 0.0045 | 0.0144 | 0.0282 | 0.0422 | 0.0631 | 0.0841 | 14% |
| Au–Au | 3.136 | 1 | 0.0045 | 0.0143 | 0.0280 | 0.0418 | 0.0626 | 0.0835 | 27% |
| Au–Au | 3.136 | 1 | 0.0045 | 0.0143 | 0.0279 | 0.0417 | 0.0624 | 0.0831 | 27% |
| Au–Au | 3.137 | 1 | 0.0045 | 0.0143 | 0.0281 | 0.0419 | 0.0628 | 0.0837 | 27% |
| Au–Au | 3.138 | 1 | 0.0045 | 0.0144 | 0.0281 | 0.0420 | 0.0629 | 0.0838 | 27% |

Where a shell is narrow, a measurement sees its thermal σ² and the static variance of its lengths added together. By kind, and split at any gap of over 0.2 Å, these are:

| Pair | Contacts in the primitive cell | Mean length (Å) | Static variance (Å²) | Thermal σ² at 20 K (Å²) | At 300 K | Range of lengths (Å) | Range of σ² at 300 K |
| --- | --- | --- | --- | --- | --- | --- | --- |
| Rb–Yb | 8 | 3.896 | 0.0048 | 0.0034 | 0.0173 | 3.824 to 3.967 | 0.0166 to 0.0183 |
| Rb–Au | 48 | 3.658 | 0.0032 | 0.0044 | 0.0295 | 3.600 to 3.715 | 0.0293 to 0.0298 |
| Yb–Yb | 4 | 3.376 | 0.0001 | 0.0020 | 0.0094 | 3.362 to 3.389 | 0.0093 to 0.0094 |
| Yb–Au | 96 | 3.134 | 0.0038 | 0.0024 | 0.0144 | 3.065 to 3.204 | 0.0128 to 0.0160 |
| Au–Au from 2.71 Å | 36 | 2.713 | 0.0000 | 0.0014 | 0.0054 | 2.713 to 2.713 | 0.0051 to 0.0056 |
| Au–Au from 3.12 Å | 16 | 3.132 | 0.0000 | 0.0045 | 0.0414 | 3.125 to 3.138 | 0.0406 to 0.0422 |

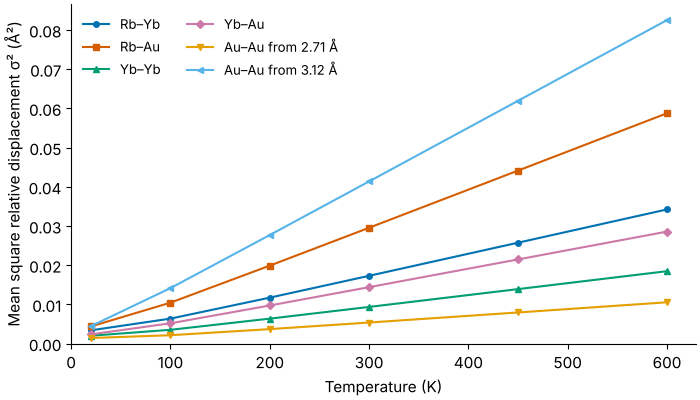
The mean σ² of each kind of near contact in S27. A stiff bond has a small value that rises slowly.

### Pair distribution

Every pair within 13.5 Å adds a Gaussian of variance σ² at its distance. With ρᵢⱼ(r) the pairs of two elements per Å and per atom, each counted from both of its atoms, ρ the atoms per Å³ and w an element's weight, G(r) = Σ wᵢ·wⱼ·ρᵢⱼ(r)/(⟨w⟩²·r) − 4πr·ρ. Here ρ = 1/29.553. For X-rays w is taken as the atomic number, and for neutrons it is the natural element's scattering length in pymatgen's table. At 300 K, in 1/Å²:

| r (Å) | X-rays | neutrons |
| --- | --- | --- |
| 1.20 | −0.51 | −0.51 |
| 1.30 | −0.55 | −0.55 |
| 1.40 | −0.60 | −0.60 |
| 1.50 | −0.64 | −0.64 |
| 1.60 | −0.68 | −0.68 |
| 1.70 | −0.72 | −0.72 |
| 1.80 | −0.77 | −0.77 |
| 1.90 | −0.81 | −0.81 |
| 2.00 | −0.85 | −0.85 |
| 2.10 | −0.89 | −0.89 |
| 2.20 | −0.94 | −0.94 |
| 2.30 | −0.98 | −0.98 |
| 2.40 | −1.02 | −1.02 |
| 2.50 | −0.98 | −1.01 |
| 2.60 | 0.44 | −0.16 |
| 2.70 | 3.67 | 1.82 |
| 2.80 | 1.50 | 0.57 |
| 2.90 | 0.58 | 0.53 |
| 3.00 | 2.84 | 3.08 |
| 3.10 | 4.59 | 5.01 |
| 3.20 | 3.76 | 4.16 |
| 3.30 | 1.68 | 2.04 |
| 3.40 | 0.15 | 0.48 |
| 3.50 | −0.48 | −0.25 |
| 3.60 | −0.56 | −0.35 |
| 3.70 | −0.57 | −0.33 |
| 3.80 | −0.60 | −0.41 |
| 3.90 | −0.48 | −0.48 |
| 4.00 | −0.14 | −0.46 |
| 4.10 | 0.12 | −0.46 |
| 4.20 | −0.06 | −0.65 |
| 4.30 | −0.62 | −0.97 |
| 4.40 | −1.01 | −1.06 |
| 4.50 | −0.45 | −0.39 |
| 4.60 | 1.26 | 1.09 |
| 4.70 | 2.29 | 1.90 |
| 4.80 | 1.00 | 0.86 |
| 4.90 | −0.86 | −0.72 |
| 5.00 | −1.72 | −1.58 |
| 5.10 | −1.86 | −1.80 |
| 5.20 | −1.51 | −1.58 |
| 5.30 | −0.40 | −0.73 |
| 5.40 | 1.53 | 0.89 |
| 5.50 | 3.81 | 3.06 |
| 5.60 | 5.36 | 4.81 |
| 5.70 | 4.84 | 4.75 |
| 5.80 | 2.58 | 2.95 |
| 5.90 | 0.48 | 1.09 |
| 6.00 | −0.36 | 0.27 |
| 6.10 | −0.26 | 0.20 |
| 6.20 | −0.05 | 0.09 |
| 6.30 | −0.37 | −0.50 |
| 6.40 | −1.17 | −1.36 |
| 6.50 | −1.89 | −2.03 |
| 6.60 | −2.14 | −2.29 |
| 6.70 | −2.02 | −2.23 |
| 6.80 | −1.75 | −2.01 |
| 6.90 | −1.33 | −1.63 |
| 7.00 | −0.38 | −0.78 |
| 7.10 | 1.44 | 0.93 |
| 7.20 | 3.39 | 3.09 |
| 7.30 | 4.07 | 4.31 |
| 7.40 | 3.00 | 3.52 |
| 7.50 | 1.15 | 1.49 |
| 7.60 | 0.12 | 0.05 |
| 7.70 | 0.33 | −0.22 |
| 7.80 | 0.79 | −0.09 |
| 7.90 | 0.64 | −0.20 |
| 8.00 | 0.29 | −0.29 |

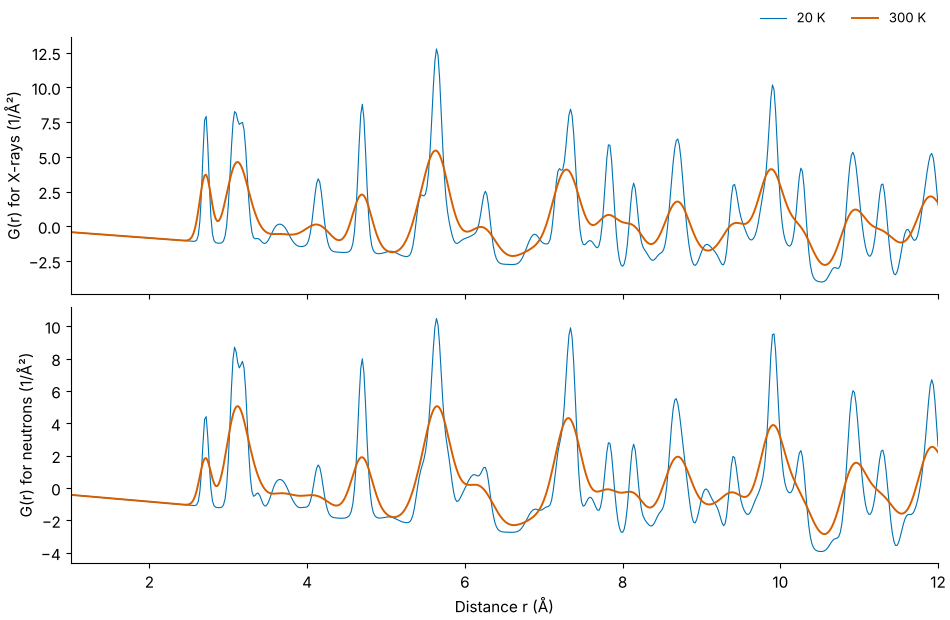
The reduced pair distribution function of S27 at 20 and 300 K, weighted for X-rays and for neutrons. The peaks' widths come from harmonic vibration alone, with no instrument's blur.

### Kinetic energies and isotopes

An atom's kinetic energy K is half of its share of every mode's energy, and its mean force constant is its mass times its mean square angular frequency. K exceeds the classical 3kT/2 by an amount that, when hot, goes as the force constant over the mass, so among one element's sites the stiffest draws the heavy isotopes most. Modes too soft to count elsewhere are given their classical energy here. For a nominal isotope one unit heavier than the element's mean mass m, whether or not it has one, ln β = (K/kT − 3/2)/(m + 1), to first order in the mass. For the first site below at 300 K that is (39.104/25.852 − 1.5)/(85.47 + 1) = 0.15×10⁻³. Between two phases at equilibrium the difference of their 1000 ln β is the vibrational part of the fractionation, per thousand. In the heaviest elements the nucleus's size matters more.

| Element | Atoms | Nearest neighbour (Å) | K at 20 K (meV) | K at 300 K | K at 600 K | Force constant (N/m) | 1000 ln β at 300 K | At 600 K |
| --- | --- | --- | --- | --- | --- | --- | --- | --- |
| Rb | 1 | 3.601 | 6.143 | 39.104 | 77.719 | 22 | 0.15 | 0.04 |
| Rb | 1 | 4.699 | 4.031 | 38.890 | 77.612 | 8 | 0.05 | 0.01 |
| Rb | 1 | 3.600 | 6.026 | 39.089 | 77.712 | 21 | 0.14 | 0.03 |
| Rb | 1 | 3.602 | 6.129 | 39.103 | 77.719 | 22 | 0.15 | 0.04 |
| Rb | 1 | 4.699 | 4.022 | 38.890 | 77.612 | 8 | 0.05 | 0.01 |
| Rb | 1 | 3.600 | 6.034 | 39.090 | 77.712 | 21 | 0.14 | 0.03 |
| Rb | 1 | 3.714 | 6.682 | 39.169 | 77.752 | 27 | 0.18 | 0.04 |
| Rb | 1 | 3.713 | 6.683 | 39.170 | 77.752 | 27 | 0.18 | 0.04 |
| Yb | 1 | 3.065 | 8.031 | 39.360 | 77.848 | 80 | 0.13 | 0.03 |
| Yb | 1 | 3.080 | 8.038 | 39.360 | 77.848 | 80 | 0.13 | 0.03 |
| Yb | 1 | 3.078 | 8.028 | 39.359 | 77.847 | 80 | 0.13 | 0.03 |
| Yb | 1 | 3.079 | 8.028 | 39.359 | 77.847 | 80 | 0.13 | 0.03 |
| Yb | 1 | 3.081 | 8.035 | 39.360 | 77.848 | 80 | 0.13 | 0.03 |
| Yb | 1 | 3.066 | 8.030 | 39.360 | 77.848 | 80 | 0.13 | 0.03 |
| Yb | 1 | 3.067 | 8.044 | 39.362 | 77.849 | 80 | 0.13 | 0.03 |
| Yb | 1 | 3.067 | 8.043 | 39.361 | 77.849 | 80 | 0.13 | 0.03 |
| Au | 1 | 2.713 | 7.812 | 39.397 | 77.867 | 97 | 0.12 | 0.03 |
| Au | 1 | 2.713 | 7.813 | 39.397 | 77.867 | 97 | 0.12 | 0.03 |
| Au | 1 | 2.713 | 7.463 | 39.349 | 77.843 | 90 | 0.11 | 0.03 |
| Au | 1 | 2.713 | 7.464 | 39.349 | 77.843 | 90 | 0.11 | 0.03 |
| Au | 1 | 2.713 | 7.551 | 39.362 | 77.849 | 92 | 0.11 | 0.03 |
| Au | 1 | 2.713 | 7.547 | 39.362 | 77.849 | 92 | 0.11 | 0.03 |
| Au | 1 | 2.713 | 7.833 | 39.400 | 77.869 | 98 | 0.12 | 0.03 |
| Au | 1 | 2.713 | 7.830 | 39.400 | 77.868 | 98 | 0.12 | 0.03 |
| Au | 1 | 2.713 | 7.546 | 39.362 | 77.849 | 92 | 0.11 | 0.03 |
| Au | 1 | 2.713 | 7.549 | 39.363 | 77.849 | 92 | 0.11 | 0.03 |
| Au | 1 | 2.713 | 7.547 | 39.362 | 77.849 | 92 | 0.11 | 0.03 |
| Au | 1 | 2.713 | 7.548 | 39.362 | 77.849 | 92 | 0.11 | 0.03 |
| Au | 1 | 2.713 | 7.811 | 39.397 | 77.867 | 97 | 0.12 | 0.03 |
| Au | 1 | 2.713 | 7.812 | 39.397 | 77.867 | 97 | 0.12 | 0.03 |
| Au | 1 | 2.713 | 7.550 | 39.362 | 77.849 | 92 | 0.11 | 0.03 |
| Au | 1 | 2.713 | 7.548 | 39.362 | 77.849 | 92 | 0.11 | 0.03 |
| Au | 1 | 2.713 | 7.463 | 39.349 | 77.843 | 90 | 0.11 | 0.03 |
| Au | 1 | 2.713 | 7.463 | 39.349 | 77.843 | 90 | 0.11 | 0.03 |
| Au | 1 | 2.713 | 7.802 | 39.395 | 77.866 | 97 | 0.12 | 0.03 |
| Au | 1 | 2.713 | 7.802 | 39.395 | 77.866 | 97 | 0.12 | 0.03 |
| Au | 1 | 2.713 | 7.469 | 39.349 | 77.843 | 90 | 0.11 | 0.03 |
| Au | 1 | 2.713 | 7.469 | 39.349 | 77.843 | 90 | 0.11 | 0.03 |
| Au | 1 | 2.713 | 7.469 | 39.349 | 77.843 | 90 | 0.11 | 0.03 |
| Au | 1 | 2.713 | 7.469 | 39.349 | 77.843 | 90 | 0.11 | 0.03 |

## Limits

As a test, six supercells were drawn from the harmonic phonons' own distribution of displacements, with zero-point motion. This is the rms force that the harmonic constants miss in them, as a share of the whole, at the first of 100, 300 and 600 K where it passes 40%. The test's supercell is smaller than the phonons', and has harmonic constants of its own. A large share need not shift an element's mean frequency much.

| T (K) | All atoms of S27 | Rb | Yb | Au |
| --- | --- | --- | --- | --- |
| 600 | 55% | 42% | 39% | 59% |

The motion is harmonic, so the peaks are symmetric. These values have no error bar of their own. For these phonons DFT's structure of S27 was relaxed afresh in the learned potential, which changed it by −0.1% in volume and up to 0.79 Å in an atom's place. The phonons are those of the result, which can differ from the search's structure too. With the force constants interpolated between the supercell's own wave vectors, S27 has imaginary modes down to 0.02i THz, which are left out of any sum that meets them. They may be artefacts of that interpolation. In S27 55% of the rms force at 600 K isn't harmonic, so its values at that temperature and above are rough. No separate long-range electric term is added to the phonons, so the splitting of longitudinal from transverse optical modes is missing at Γ and rough near it.
